# Local structure and the atoms' vibrations: TiBe2Se3O10, polymorph S2

The nominal charges in TiBe2Se3O10 are Ti +4, Be +2, Se +4 and O -2.

The phonons here are calculated in the learned interatomic potential that was used for the structure search.

Total scattering and X-ray absorption fine structure see distances between atoms, blurred by vibration. Neighbours tend to move together, so the blur is less than their separate motions would give. For two atoms joined by the unit vector d, the mean square relative displacement is σ² = d·U₁·d + d·U₂·d − 2⟨(d·u₁)(d·u₂)⟩, where U is an atom's own mean square displacement and the last term is summed over all the phonons with their phases.

## Polymorph S2

The phonons are the learned potential's, from a supercell of 3200 atoms and a mesh of 12×10×10 wave vectors. Distances are those of its static structure, with no thermal expansion.

### Near contacts

Each row is a set of contacts that symmetry makes equal, in the first shell of its two elements. Two elements are listed if their shortest distance is within 1.25 times the larger of their nearest-neighbour distances. A shell ends at the widest gap in their distances that begins within 1.35 times the shortest. σ² is in Å². The last column is the share of the two atoms' separate motion at 300 K that their moving together removes.

| Pair | Length (Å) | In the primitive cell | σ² at 20 K | σ² at 100 K | σ² at 200 K | σ² at 300 K | σ² at 450 K | σ² at 600 K | Correlation |
| --- | --- | --- | --- | --- | --- | --- | --- | --- | --- |
| Be–O | 1.566 | 1 | 0.0034 | 0.0034 | 0.0035 | 0.0037 | 0.0041 | 0.0048 | 71% |
| Be–O | 1.592 | 1 | 0.0037 | 0.0037 | 0.0038 | 0.0040 | 0.0046 | 0.0053 | 73% |
| Be–O | 1.605 | 1 | 0.0038 | 0.0038 | 0.0039 | 0.0041 | 0.0047 | 0.0055 | 70% |
| Be–O | 1.611 | 1 | 0.0039 | 0.0039 | 0.0040 | 0.0042 | 0.0049 | 0.0057 | 79% |
| Be–O | 1.643 | 1 | 0.0043 | 0.0043 | 0.0044 | 0.0048 | 0.0056 | 0.0067 | 67% |
| Be–O | 1.687 | 1 | 0.0048 | 0.0048 | 0.0050 | 0.0056 | 0.0068 | 0.0082 | 68% |
| Be–O | 1.689 | 1 | 0.0048 | 0.0049 | 0.0052 | 0.0058 | 0.0071 | 0.0087 | 55% |
| Be–O | 1.719 | 1 | 0.0053 | 0.0054 | 0.0058 | 0.0066 | 0.0083 | 0.0103 | 57% |
| Ti–O | 1.681 | 1 | 0.0015 | 0.0015 | 0.0015 | 0.0016 | 0.0017 | 0.0020 | 88% |
| Se–O | 1.660 | 1 | 0.0015 | 0.0015 | 0.0015 | 0.0016 | 0.0018 | 0.0020 | 93% |
| Se–O | 1.664 | 1 | 0.0015 | 0.0015 | 0.0015 | 0.0016 | 0.0018 | 0.0021 | 88% |
| Se–O | 1.678 | 1 | 0.0016 | 0.0016 | 0.0016 | 0.0017 | 0.0019 | 0.0022 | 90% |
| Se–O | 1.683 | 1 | 0.0016 | 0.0016 | 0.0017 | 0.0018 | 0.0020 | 0.0024 | 84% |
| Se–O | 1.692 | 1 | 0.0017 | 0.0017 | 0.0017 | 0.0018 | 0.0020 | 0.0024 | 89% |
| Se–O | 1.692 | 1 | 0.0017 | 0.0017 | 0.0017 | 0.0018 | 0.0021 | 0.0024 | 87% |
| Se–O | 1.725 | 1 | 0.0018 | 0.0018 | 0.0018 | 0.0019 | 0.0023 | 0.0027 | 86% |
| Se–O | 1.740 | 1 | 0.0018 | 0.0018 | 0.0019 | 0.0020 | 0.0024 | 0.0028 | 84% |
| Se–O | 1.778 | 1 | 0.0021 | 0.0021 | 0.0022 | 0.0024 | 0.0030 | 0.0036 | 81% |

Where a shell is narrow, a measurement sees its thermal σ² and the static variance of its lengths added together. By kind, and split at any gap of over 0.2 Å, these are:

| Pair | Contacts in the primitive cell | Mean length (Å) | Static variance (Å²) | Thermal σ² at 20 K (Å²) | At 300 K | Range of lengths (Å) | Range of σ² at 300 K |
| --- | --- | --- | --- | --- | --- | --- | --- |
| Be–O | 8 | 1.639 | 0.0026 | 0.0043 | 0.0049 | 1.566 to 1.719 | 0.0037 to 0.0066 |
| Ti–O | 1 | 1.681 | 0.0000 | 0.0015 | 0.0016 | 1.681 to 1.681 | 0.0016 to 0.0016 |
| Se–O | 9 | 1.701 | 0.0013 | 0.0017 | 0.0018 | 1.660 to 1.778 | 0.0016 to 0.0024 |

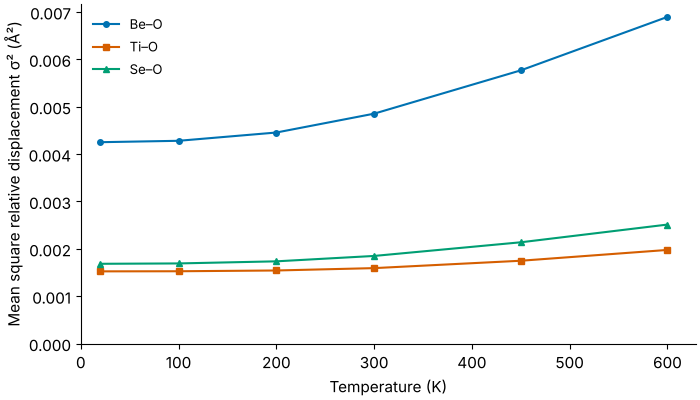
The mean σ² of each kind of near contact in S2. A stiff bond has a small value that rises slowly.

### Pair distribution

Every pair within 13.5 Å adds a Gaussian of variance σ² at its distance. With ρᵢⱼ(r) the pairs of two elements per Å and per atom, each counted from both of its atoms, ρ the atoms per Å³ and w an element's weight, G(r) = Σ wᵢ·wⱼ·ρᵢⱼ(r)/(⟨w⟩²·r) − 4πr·ρ. Here ρ = 1/12.036. For X-rays w is taken as the atomic number, and for neutrons it is the natural element's scattering length in pymatgen's table. That length is negative for Ti, whose pairs with the other elements give negative peaks. At 300 K, in 1/Å²:

| r (Å) | X-rays | neutrons |
| --- | --- | --- |
| 1.20 | −1.25 | −1.25 |
| 1.30 | −1.36 | −1.36 |
| 1.40 | −1.46 | −1.43 |
| 1.50 | −1.41 | −0.46 |
| 1.60 | 0.27 | 3.08 |
| 1.70 | 6.56 | 6.67 |
| 1.80 | −0.21 | 0.06 |
| 1.90 | −1.18 | −2.33 |
| 2.00 | −1.05 | −2.68 |
| 2.10 | −1.86 | −2.38 |
| 2.20 | −1.88 | −2.54 |
| 2.30 | −2.07 | −2.58 |
| 2.40 | −2.31 | −2.36 |
| 2.50 | −2.03 | −1.19 |
| 2.60 | −0.92 | 1.72 |
| 2.70 | −0.65 | 2.44 |
| 2.80 | −1.04 | 1.60 |
| 2.90 | −0.99 | 1.46 |
| 3.00 | −0.98 | 0.73 |
| 3.10 | −0.71 | 0.20 |
| 3.20 | 0.94 | 0.07 |
| 3.30 | 3.23 | 0.46 |
| 3.40 | 2.49 | 0.73 |
| 3.50 | 0.86 | −0.04 |
| 3.60 | −0.22 | −0.92 |
| 3.70 | −0.44 | −1.21 |
| 3.80 | −0.67 | −1.17 |
| 3.90 | −0.03 | −0.66 |
| 4.00 | 0.76 | −0.22 |
| 4.10 | 1.03 | 0.55 |
| 4.20 | 1.78 | 1.25 |
| 4.30 | 2.17 | 0.57 |
| 4.40 | 1.14 | −0.65 |
| 4.50 | 0.02 | −1.22 |
| 4.60 | −0.77 | −1.16 |
| 4.70 | −0.61 | −0.38 |
| 4.80 | 0.57 | 0.99 |
| 4.90 | 1.27 | 1.73 |
| 5.00 | −0.15 | 1.22 |
| 5.10 | −1.00 | 0.64 |
| 5.20 | −0.51 | 0.25 |
| 5.30 | 0.28 | −0.04 |
| 5.40 | −0.33 | −0.58 |
| 5.50 | −0.46 | −0.60 |
| 5.60 | −0.23 | −0.28 |
| 5.70 | −0.62 | −0.55 |
| 5.80 | −1.16 | −0.89 |
| 5.90 | −1.27 | −0.71 |
| 6.00 | −0.96 | −0.43 |
| 6.10 | −1.07 | −0.44 |
| 6.20 | −1.19 | −0.29 |
| 6.30 | −0.46 | 0.20 |
| 6.40 | 0.29 | 0.65 |
| 6.50 | 0.42 | 0.69 |
| 6.60 | −0.37 | −0.14 |
| 6.70 | −0.94 | −1.02 |
| 6.80 | −1.08 | −1.03 |
| 6.90 | 0.16 | 0.05 |
| 7.00 | 2.49 | 1.29 |
| 7.10 | 2.66 | 1.32 |
| 7.20 | 1.55 | 0.59 |
| 7.30 | 1.48 | 0.22 |
| 7.40 | 1.39 | 0.51 |
| 7.50 | 1.17 | 0.96 |
| 7.60 | 1.35 | 0.94 |
| 7.70 | 0.89 | 0.69 |
| 7.80 | 0.05 | 0.62 |
| 7.90 | −0.94 | 0.17 |
| 8.00 | −1.96 | −0.68 |

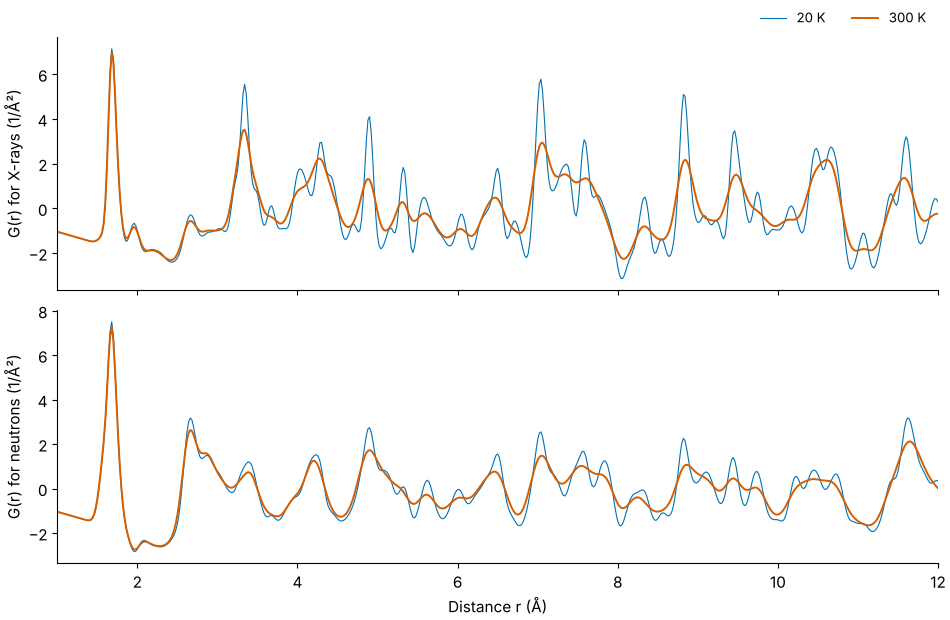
The reduced pair distribution function of S2 at 20 and 300 K, weighted for X-rays and for neutrons. The peaks' widths come from harmonic vibration alone, with no instrument's blur.

### Kinetic energies and isotopes

An atom's kinetic energy K is half of its share of every mode's energy, and its mean force constant is its mass times its mean square angular frequency. K exceeds the classical 3kT/2 by an amount that, when hot, goes as the force constant over the mass, so among one element's sites the stiffest draws the heavy isotopes most. Modes too soft to count elsewhere are given their classical energy here. For a nominal isotope one unit heavier than the element's mean mass m, whether or not it has one, ln β = (K/kT − 3/2)/(m + 1), to first order in the mass. For the first site below at 300 K that is (65.132/25.852 − 1.5)/(9.01 + 1) = 101.82×10⁻³. Between two phases at equilibrium the difference of their 1000 ln β is the vibrational part of the fractionation, per thousand. In the heaviest elements the nucleus's size matters more.

| Element | Atoms | Nearest neighbour (Å) | K at 20 K (meV) | K at 300 K | K at 600 K | Force constant (N/m) | 1000 ln β at 300 K | At 600 K |
| --- | --- | --- | --- | --- | --- | --- | --- | --- |
| Be | 1 | 1.566 | 57.528 | 65.132 | 92.444 | 224 | 101.82 | 28.76 |
| Be | 1 | 1.592 | 61.667 | 68.579 | 94.569 | 257 | 115.13 | 32.86 |
| O | 1 | 1.689 | 42.295 | 54.843 | 86.346 | 231 | 36.56 | 10.00 |
| O | 1 | 1.611 | 44.851 | 57.836 | 88.358 | 289 | 43.37 | 12.29 |
| O | 1 | 1.687 | 46.363 | 57.767 | 88.090 | 278 | 43.21 | 11.98 |
| O | 1 | 1.692 | 42.746 | 56.195 | 87.318 | 259 | 39.63 | 11.11 |
| O | 1 | 1.605 | 46.004 | 59.081 | 89.207 | 313 | 46.20 | 13.26 |
| O | 1 | 1.643 | 45.721 | 57.418 | 87.921 | 274 | 42.42 | 11.79 |
| O | 1 | 1.692 | 42.400 | 55.887 | 87.147 | 255 | 38.93 | 10.91 |
| O | 1 | 1.592 | 44.931 | 58.688 | 89.167 | 315 | 45.31 | 13.21 |
| O | 1 | 1.566 | 43.878 | 58.321 | 88.945 | 309 | 44.47 | 12.96 |
| O | 1 | 1.683 | 41.481 | 56.153 | 87.467 | 266 | 39.54 | 11.28 |
| Ti | 1 | 1.681 | 31.467 | 49.221 | 83.320 | 456 | 8.27 | 2.28 |
| Se | 1 | 1.664 | 25.008 | 46.621 | 81.886 | 565 | 3.79 | 1.05 |
| Se | 1 | 1.678 | 25.105 | 47.080 | 82.169 | 603 | 4.02 | 1.12 |
| Se | 1 | 1.660 | 25.185 | 47.084 | 82.180 | 605 | 4.02 | 1.12 |

## Limits

The motion is harmonic, so the peaks are symmetric. These values have no error bar of their own. No separate long-range electric term is added to the phonons, so the splitting of longitudinal from transverse optical modes is missing at Γ and rough near it. The list of Ti–O contacts stops at a gap after 1.681 Å. The next, at 1.942 Å, is still a close one, so the count doesn't give the coordination number.
